# Band edges against the vacuum: Ra2HoIn2I13, polymorph S1

The nominal charges in Ra2HoIn2I13 are Ra +2, Ho +3, In +3 and I -1.

## Set-up

The slabs are cut from polymorph S1, as DFT relaxed it. The slabs are those of the surface energies, with the same indices.

A crystal's levels have no zero of their own, so a slab ties them to the vacuum. A thin slab's own levels are moved by its faces and by confinement, so the crystal's edges are carried into it instead, by the potential at the cores of the atoms in its middle. The ionisation energy runs from the valence top to the vacuum, and the electron affinity from the conduction bottom. Both depend on the face, through its dipole.

## The crystal

In r²SCAN+rVV10 on a 3×3×2 mesh, VASP printed the potential at each atom's core, and the levels at the k-points of the two edges:

```
 average (electrostatic) potential at core
       1 -82.7553       2 -82.5658       3 -82.7437       4 -82.5822       5 -98.5784
       6 -97.9849       7 -98.2593       8 -98.4097       9 -98.4540      10 -98.6178
      11 -98.5692      12 -98.5942      13 -98.2180      14 -98.3114      15 -98.9217
      16 -98.6306      17 -98.7531      18 -98.5626      19 -98.1926      20 -98.0256
      21 -98.3916      22 -98.4666      23 -98.7571      24 -98.5804      25 -98.7594
      26 -98.2285      27 -98.2785      28 -98.9352      29 -98.6360      30 -98.7830
      31 -39.7954      32 -39.7909      33 -65.1171      34 -64.9068      35 -65.0013
      36 -65.0302

 k-point    10 :      -0.3333    0.3333    0.5000
  band No.  band energies     occupation 
    144       0.7631      2.00000
    145       0.8930      2.00000
    146       0.9508      2.00000
    147       3.5902      0.00000
    148       3.6693      0.00000
    149       3.8215      0.00000

 k-point     1 :       0.0000    0.0000    0.0000
  band No.  band energies     occupation 
    144       0.8845      2.00000
    145       0.9123      2.00000
    146       0.9393      2.00000
    147       3.5011      0.00000
    148       3.6641      0.00000
    149       3.8058      0.00000
```

The highest filled level is 0.951 eV and the lowest empty one 3.501, on the crystal's own zero. The band structure of this state, which has more k-points and is given with its DFT results, found its top 0.000 eV above the mesh's, so at 0.951 eV, and a gap of 2.550.

## The (101) face

The slab has 72 atoms in 2 repeats of the crystal, and as cut is 12.9 Å thick. No thicker one was run in DFT.

This is VASP's electrostatic energy of an electron, averaged over planes, on the slab's own zero. Each pair is a height above the slab's middle in Å and the energy in eV.

```
−13.93 3.813; −13.43 3.813; −12.93 3.813; −12.43 3.813; −11.93 3.812; −11.43 3.812; −10.93 3.812; −10.43 3.812; −9.93 3.811; −9.43 3.810; −8.93 3.807; −8.43 3.794; −7.93 3.735; −7.43 3.474; −6.93 2.371; −6.43 1.510; −5.93 1.089; −5.43 −1.588; −4.93 −5.809; −4.43 −8.045; −3.93 −6.134; −3.43 −2.628; −2.93 −1.069; −2.43 −2.629; −1.93 −5.105; −1.43 −6.455; −0.93 −4.817; −0.43 −2.490; 0.07 −1.011; 0.57 −0.324; 1.07 −1.663; 1.57 −5.795; 2.07 −9.234; 2.57 −7.719; 3.07 −3.847; 3.57 −2.130; 4.07 −2.805; 4.57 −4.946; 5.07 −6.896; 5.57 −6.428; 6.07 −3.103; 6.57 0.431; 7.07 2.273; 7.57 2.709; 8.07 2.809; 8.57 2.832; 9.07 2.837; 9.57 2.839; 10.07 2.839; 10.57 2.839; 11.07 2.840; 11.57 2.840; 12.07 2.839; 12.57 2.839; 13.07 2.839; 13.57 2.839; 14.07 2.839
```

The vacuum level, read 1.5 Å from the cell's edge, is 3.813 eV below the slab and 2.839 above it. It changes by 0.000 eV over the next 0.7 Å inward.

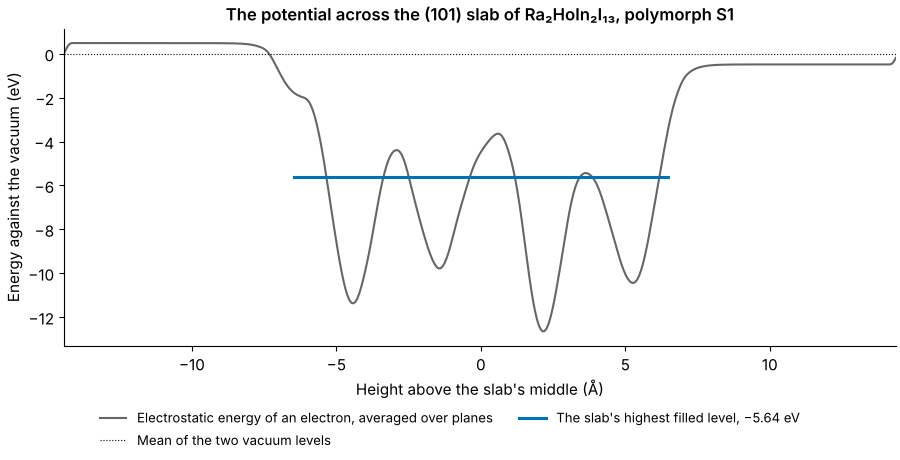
The potential across the (101) slab in r²SCAN+rVV10, with the slab's own highest filled level. The step at the cell's edge is the dipole correction.

VASP printed the potential at each atom's core, and the levels at the k-points of the slab's highest filled one and its lowest empty one:

```
 average (electrostatic) potential at core
       1 -86.1138       2 -86.1810       3 -86.3236       4 -86.4084       5 -86.7308
       6 -86.7642       7 -87.1364       8 -86.9061       9-101.7684      10-101.6655
      11-100.8841      12-101.6086      13-102.0763      14-101.3754      15-101.5931
      16-102.1158      17-102.3622      18-101.4809      19-101.4108      20-102.2779
      21-102.1845      22-102.3290      23-102.2621      24-102.2412      25-102.3704
      26-102.3679      27-101.5540      28-102.1923      29-101.8401      30-101.5838
      31-102.5360      32-102.2395      33-102.1312      34-102.3368      35-102.2960
      36-102.2143      37-102.2368      38-102.3644      39-102.9266      40-102.4204
      41-102.3168      42-102.6484      43-102.8371      44-102.3127      45-102.4790
      46-102.8726      47-102.7632      48-102.9305      49-102.7791      50-102.9058
      51-103.1325      52-103.3576      53-102.0551      54-102.9428      55-102.3200
      56-101.8928      57-102.9937      58-103.0559      59-102.3113      60-102.8031
      61 -43.1026      62 -43.3515      63 -43.9415      64 -44.0060      65 -68.8073
      66 -68.5025      67 -68.6546      68 -68.8511      69 -68.7916      70 -69.0080
      71 -69.6968      72 -69.3628

 k-point     2 :       0.5000    0.0000    0.0000
  band No.  band energies     occupation 
    290      -2.6666      2.00000
    291      -2.4822      2.00000
    292      -2.3128      2.00000
    293      -0.7647      0.00000
    294      -0.5673      0.00000
    295      -0.3350      0.00000
```

The potential at each atom's core, in eV, is compared with that at the same site of the crystal. The atoms marked as inner give the shift between the two zeros, and the others show how far the face's influence reaches.

| Atom | Height (Å) | In the slab | In the crystal | Shift | Inner |
| --- | --- | --- | --- | --- | --- |
| I 9 | −6.46 | −101.768 | −98.228 | −3.540 |  |
| I 10 | −6.43 | −101.665 | −98.218 | −3.447 |  |
| I 13 | −5.05 | −102.076 | −98.594 | −3.482 |  |
| I 11 | −5.01 | −100.884 | −98.026 | −2.859 |  |
| I 14 | −4.98 | −101.375 | −98.392 | −2.984 |  |
| I 12 | −4.97 | −101.609 | −98.410 | −3.199 |  |
| Ra 65 | −4.92 | −68.807 | −64.907 | −3.900 |  |
| I 15 | −4.81 | −101.593 | −98.311 | −3.282 |  |
| I 16 | −4.53 | −102.116 | −98.569 | −3.547 |  |
| I 17 | −4.45 | −102.362 | −98.759 | −3.603 |  |
| I 18 | −4.33 | −101.481 | −98.278 | −3.202 |  |
| In 1 | −4.26 | −86.114 | −82.566 | −3.548 |  |
| I 19 | −4.15 | −101.411 | −98.259 | −3.151 |  |
| In 2 | −4.11 | −86.181 | −82.582 | −3.599 |  |
| I 20 | −3.99 | −102.278 | −98.753 | −3.525 |  |
| I 21 | −3.96 | −102.184 | −98.580 | −3.604 |  |
| Ra 66 | −3.92 | −68.502 | −65.030 | −3.472 |  |
| I 22 | −3.72 | −102.329 | −98.783 | −3.546 |  |
| Ho 61 | −3.44 | −43.103 | −39.791 | −3.312 |  |
| Ho 62 | −3.12 | −43.352 | −39.795 | −3.556 |  |
| I 23 | −2.61 | −102.262 | −98.618 | −3.644 |  |
| In 3 | −2.46 | −86.324 | −82.744 | −3.580 | yes |
| In 4 | −2.33 | −86.408 | −82.755 | −3.653 | yes |
| I 24 | −1.83 | −102.241 | −98.578 | −3.663 | yes |
| I 25 | −1.80 | −102.370 | −98.757 | −3.613 | yes |
| I 26 | −1.78 | −102.368 | −98.935 | −3.433 | yes |
| I 27 | −1.72 | −101.554 | −97.985 | −3.569 | yes |
| I 28 | −1.70 | −102.192 | −98.563 | −3.630 | yes |
| I 29 | −1.28 | −101.840 | −98.467 | −3.374 | yes |
| I 30 | −1.19 | −101.584 | −98.193 | −3.391 | yes |
| I 31 | −1.13 | −102.536 | −98.922 | −3.614 | yes |
| Ra 67 | −1.02 | −68.655 | −65.001 | −3.653 | yes |
| I 32 | −1.00 | −102.240 | −98.631 | −3.609 | yes |
| I 33 | −0.77 | −102.131 | −98.454 | −3.677 | yes |
| Ra 68 | −0.65 | −68.851 | −65.117 | −3.734 | yes |
| I 34 | −0.24 | −102.337 | −98.636 | −3.701 | yes |
| I 35 | 0.24 | −102.296 | −98.228 | −4.068 | yes |
| I 36 | 0.39 | −102.214 | −98.218 | −3.996 | yes |
| I 37 | 1.45 | −102.237 | −98.026 | −4.211 | yes |
| I 38 | 1.64 | −102.364 | −98.410 | −3.955 | yes |
| I 39 | 1.64 | −102.927 | −98.594 | −4.332 | yes |
| Ra 69 | 1.67 | −68.792 | −64.907 | −3.885 | yes |
| I 40 | 1.77 | −102.420 | −98.392 | −4.029 | yes |
| I 41 | 2.06 | −102.317 | −98.311 | −4.005 | yes |
| I 42 | 2.11 | −102.648 | −98.569 | −4.079 | yes |
| I 43 | 2.17 | −102.837 | −98.759 | −4.078 | yes |
| I 46 | 2.30 | −102.873 | −98.753 | −4.120 |  |
| I 44 | 2.30 | −102.313 | −98.278 | −4.034 | yes |
| I 48 | 2.38 | −102.930 | −98.783 | −4.147 |  |
| In 5 | 2.44 | −86.731 | −82.566 | −4.165 | yes |
| Ra 70 | 2.46 | −69.008 | −65.030 | −3.978 |  |
| I 45 | 2.48 | −102.479 | −98.259 | −4.220 | yes |
| In 6 | 2.51 | −86.764 | −82.582 | −4.182 |  |
| I 47 | 2.92 | −102.763 | −98.580 | −4.183 |  |
| Ho 63 | 3.56 | −43.941 | −39.791 | −4.151 |  |
| I 49 | 3.64 | −102.779 | −98.618 | −4.161 |  |
| Ho 64 | 3.80 | −44.006 | −39.795 | −4.211 |  |
| In 7 | 4.15 | −87.136 | −82.744 | −4.393 |  |
| In 8 | 4.24 | −86.906 | −82.755 | −4.151 |  |
| I 51 | 4.62 | −103.132 | −98.757 | −4.375 |  |
| Ra 72 | 4.78 | −69.363 | −65.117 | −4.246 |  |
| I 50 | 4.94 | −102.906 | −98.578 | −4.327 |  |
| I 53 | 5.02 | −102.055 | −97.985 | −4.070 |  |
| I 54 | 5.03 | −102.943 | −98.563 | −4.380 |  |
| I 52 | 5.18 | −103.358 | −98.935 | −4.422 |  |
| Ra 71 | 5.19 | −69.697 | −65.001 | −4.695 |  |
| I 56 | 5.39 | −101.893 | −98.193 | −3.700 |  |
| I 55 | 5.61 | −102.320 | −98.467 | −3.853 |  |
| I 57 | 5.62 | −102.994 | −98.922 | −4.072 |  |
| I 58 | 5.74 | −103.056 | −98.631 | −4.425 |  |
| I 59 | 6.00 | −102.311 | −98.454 | −3.857 |  |
| I 60 | 6.13 | −102.803 | −98.636 | −4.167 |  |

The 28 inner atoms' mean shift is −3.820 eV, with a scatter of 0.129 about a slope that, if it went on, would drop 0.90 eV from the middle to a side.

No band edges are taken from this face, since its two sides differ, and its middle holds a field of about 0.1 V/Å, in a slab 13 Å thick. Its own highest filled level lies 6.13 and 5.15 eV under the vacuum below and above.

## The (1 0 −2) face

The slab has 72 atoms in 2 repeats of the crystal, and as cut is 15.8 Å thick. No thicker one was run in DFT at this stage.

This is VASP's electrostatic energy of an electron, averaged over planes, on the slab's own zero. Each pair is a height above the slab's middle in Å and the energy in eV.

```
−15.35 2.925; −14.85 2.925; −14.35 2.925; −13.85 2.925; −13.35 2.925; −12.85 2.925; −12.35 2.925; −11.85 2.925; −11.35 2.925; −10.85 2.924; −10.35 2.921; −9.85 2.909; −9.35 2.852; −8.85 2.586; −8.35 1.690; −7.85 0.232; −7.35 −1.762; −6.85 −2.588; −6.35 −2.803; −5.85 −3.803; −5.35 −4.479; −4.85 −3.037; −4.35 −2.780; −3.85 −5.803; −3.35 −8.638; −2.85 −7.390; −2.35 −3.646; −1.85 −1.270; −1.35 −1.265; −0.85 −3.018; −0.35 −4.956; 0.15 −6.085; 0.65 −5.604; 1.15 −4.014; 1.65 −2.933; 2.15 −1.942; 2.65 −1.614; 3.15 −3.112; 3.65 −5.780; 4.15 −6.831; 4.65 −5.559; 5.15 −2.774; 5.65 −0.858; 6.15 −0.730; 6.65 −1.197; 7.15 −1.020; 7.65 0.259; 8.15 2.272; 8.65 3.611; 9.15 4.014; 9.65 4.101; 10.15 4.120; 10.65 4.125; 11.15 4.126; 11.65 4.127; 12.15 4.128; 12.65 4.128; 13.15 4.128; 13.65 4.129; 14.15 4.129; 14.65 4.129; 15.15 4.129
```

The vacuum level, read 1.5 Å from the cell's edge, is 2.925 eV below the slab and 4.129 above it. It changes by 0.000 eV over the next 0.7 Å inward.

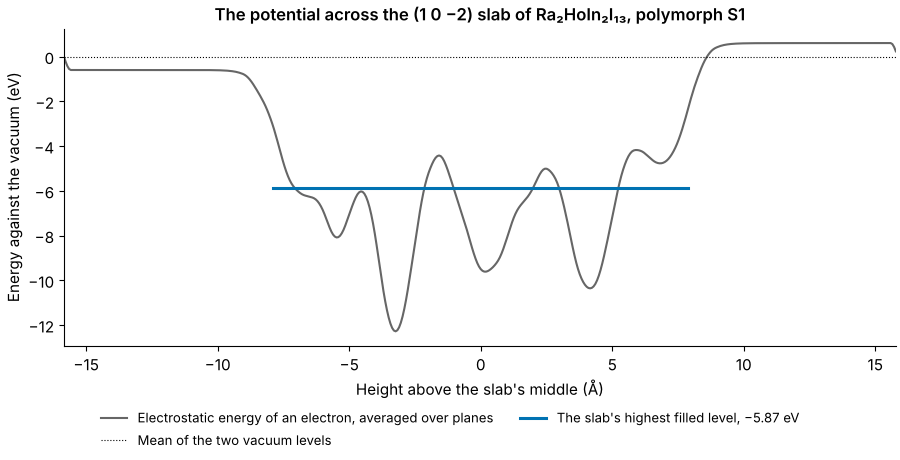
The potential across the (1 0 −2) slab in r²SCAN+rVV10, with the slab's own highest filled level. The step at the cell's edge is the dipole correction.

VASP printed the potential at each atom's core, and the levels at the k-points of the slab's highest filled one and its lowest empty one:

```
 average (electrostatic) potential at core
       1 -87.7999       2 -86.5075       3 -87.0009       4 -87.3241       5 -86.6850
       6 -86.2600       7 -86.0858       8 -86.2011       9-102.5943      10-103.8117
      11-102.1920      12-102.5304      13-102.1437      14-103.7023      15-102.4487
      16-103.2785      17-103.7076      18-102.8433      19-102.3769      20-102.5817
      21-102.6069      22-102.5176      23-104.0424      24-102.5650      25-102.9210
      26-102.8439      27-103.4542      28-102.3363      29-103.0703      30-102.9227
      31-103.0701      32-102.3319      33-102.7104      34-101.9561      35-102.7565
      36-101.9240      37-102.4203      38-102.5827      39-102.4092      40-102.4179
      41-102.0836      42-102.4570      43-102.3712      44-101.5023      45-101.7951
      46-102.1705      47-101.7461      48-101.5777      49-102.4019      50-101.9275
      51-102.0399      52-102.0533      53-102.2219      54-101.3449      55-101.3106
      56-101.7229      57-102.1267      58-101.8230      59-101.1364      60-101.1927
      61 -44.1054      62 -43.9109      63 -43.3999      64 -42.9600      65 -70.0571
      66 -69.2079      67 -69.2573      68 -69.7179      69 -68.6081      70 -68.5797
      71 -68.7318      72 -68.6212

 k-point     1 :       0.0000    0.0000    0.0000
  band No.  band energies     occupation 
    290      -2.5702      2.00000
    291      -2.5571      2.00000
    292      -2.3421      2.00000
    293      -1.4367      0.00000
    294      -0.9801      0.00000
    295      -0.6513      0.00000
```

The potential at each atom's core, in eV, is compared with that at the same site of the crystal. The atoms marked as inner give the shift between the two zeros, and the others show how far the face's influence reaches.

| Atom | Height (Å) | In the slab | In the crystal | Shift | Inner |
| --- | --- | --- | --- | --- | --- |
| I 9 | −7.96 | −102.594 | −98.467 | −4.128 |  |
| I 10 | −7.28 | −103.812 | −98.759 | −5.052 |  |
| I 12 | −7.10 | −102.530 | −98.783 | −3.747 |  |
| I 11 | −6.88 | −102.192 | −98.026 | −4.166 |  |
| I 13 | −6.83 | −102.144 | −98.580 | −3.563 |  |
| I 15 | −6.01 | −102.449 | −98.278 | −4.170 |  |
| Ra 65 | −5.82 | −70.057 | −64.907 | −5.150 |  |
| I 14 | −5.71 | −103.702 | −98.636 | −5.066 |  |
| Ho 61 | −5.62 | −44.105 | −39.791 | −4.315 |  |
| In 1 | −5.55 | −87.800 | −82.755 | −5.045 |  |
| In 2 | −5.33 | −86.507 | −82.582 | −3.925 |  |
| I 16 | −5.23 | −103.278 | −98.935 | −4.343 |  |
| I 17 | −5.00 | −103.708 | −98.618 | −5.090 |  |
| Ra 66 | −4.80 | −69.208 | −65.001 | −4.207 |  |
| I 19 | −4.02 | −102.377 | −98.228 | −4.148 |  |
| I 18 | −3.73 | −102.843 | −98.193 | −4.651 |  |
| I 21 | −3.64 | −102.607 | −98.454 | −4.153 |  |
| I 20 | −3.57 | −102.582 | −98.578 | −4.003 |  |
| I 22 | −3.43 | −102.518 | −98.259 | −4.258 |  |
| I 26 | −3.27 | −102.844 | −98.594 | −4.250 |  |
| I 27 | −3.17 | −103.454 | −98.569 | −4.885 |  |
| I 25 | −3.09 | −102.921 | −98.631 | −4.290 |  |
| I 23 | −3.07 | −104.042 | −98.753 | −5.289 |  |
| I 24 | −2.99 | −102.565 | −98.392 | −4.173 |  |
| In 3 | −2.77 | −87.001 | −82.744 | −4.257 | yes |
| I 28 | −2.50 | −102.336 | −98.311 | −4.025 | yes |
| Ra 67 | −2.37 | −69.257 | −65.030 | −4.227 | yes |
| Ra 68 | −2.36 | −69.718 | −65.117 | −4.601 | yes |
| Ho 62 | −1.54 | −43.911 | −39.795 | −4.115 | yes |
| In 4 | −1.41 | −87.324 | −82.566 | −4.758 | yes |
| I 29 | −0.74 | −103.070 | −98.922 | −4.149 | yes |
| I 30 | −0.70 | −102.923 | −98.757 | −4.166 | yes |
| I 31 | −0.51 | −103.070 | −98.563 | −4.507 | yes |
| I 32 | −0.47 | −102.332 | −98.467 | −3.865 | yes |
| I 33 | −0.02 | −102.710 | −98.759 | −3.951 | yes |
| I 34 | 0.16 | −101.956 | −98.026 | −3.931 | yes |
| I 35 | 0.25 | −102.757 | −98.218 | −4.538 | yes |
| I 36 | 0.37 | −101.924 | −97.985 | −3.939 | yes |
| I 37 | 0.47 | −102.420 | −98.410 | −4.011 | yes |
| I 38 | 0.48 | −102.583 | −98.783 | −3.800 | yes |
| I 39 | 0.71 | −102.409 | −98.580 | −3.829 | yes |
| In 5 | 1.07 | −86.685 | −82.755 | −3.930 | yes |
| I 40 | 1.41 | −102.418 | −98.636 | −3.782 | yes |
| Ra 69 | 1.43 | −68.608 | −64.907 | −3.701 | yes |
| I 41 | 1.49 | −102.084 | −98.278 | −3.805 | yes |
| Ho 63 | 1.83 | −43.400 | −39.791 | −3.609 | yes |
| Ra 70 | 2.16 | −68.580 | −65.001 | −3.578 | yes |
| I 42 | 2.22 | −102.457 | −98.935 | −3.522 | yes |
| In 6 | 2.43 | −86.260 | −82.582 | −3.678 | yes |
| I 47 | 3.17 | −101.746 | −98.454 | −3.292 |  |
| I 43 | 3.30 | −102.371 | −98.618 | −3.753 |  |
| I 44 | 3.46 | −101.502 | −98.193 | −3.310 |  |
| I 45 | 3.73 | −101.795 | −98.228 | −3.567 |  |
| I 46 | 3.80 | −102.171 | −98.578 | −3.592 |  |
| I 49 | 3.94 | −102.402 | −98.753 | −3.649 |  |
| I 48 | 3.95 | −101.578 | −98.259 | −3.318 |  |
| I 52 | 4.28 | −102.053 | −98.594 | −3.459 |  |
| I 50 | 4.29 | −101.927 | −98.392 | −3.536 |  |
| I 53 | 4.43 | −102.222 | −98.569 | −3.653 |  |
| In 7 | 4.71 | −86.086 | −82.744 | −3.342 |  |
| I 51 | 4.79 | −102.040 | −98.631 | −3.409 |  |
| I 54 | 4.88 | −101.345 | −98.311 | −3.033 |  |
| Ra 72 | 5.06 | −68.621 | −65.117 | −3.504 |  |
| Ra 71 | 5.06 | −68.732 | −65.030 | −3.702 |  |
| Ho 64 | 5.81 | −42.960 | −39.795 | −3.165 |  |
| In 8 | 5.92 | −86.201 | −82.566 | −3.635 |  |
| I 55 | 6.29 | −101.311 | −98.922 | −2.389 |  |
| I 56 | 6.58 | −101.723 | −98.757 | −2.966 |  |
| I 57 | 7.05 | −102.127 | −98.563 | −3.564 |  |
| I 59 | 7.13 | −101.136 | −97.985 | −3.151 |  |
| I 58 | 7.47 | −101.823 | −98.218 | −3.605 |  |
| I 60 | 7.81 | −101.193 | −98.410 | −2.783 |  |

The 25 inner atoms' mean shift is −4.011 eV, with a scatter of 0.218 about a slope that, if it went on, would drop 1.23 eV from the middle to a side.

No band edges are taken from this face, since its two sides differ, and its middle holds a field of about 0.2 V/Å, in a slab 16 Å thick. Its own highest filled level lies 5.27 and 6.47 eV under the vacuum below and above.

## The (−1 1 1) face

The slab has 72 atoms in 2 repeats of the crystal, and as cut is 15.9 Å thick. No thicker one was run in DFT.

This is VASP's electrostatic energy of an electron, averaged over planes, on the slab's own zero. Each pair is a height above the slab's middle in Å and the energy in eV.

```
−15.40 2.967; −14.90 2.967; −14.40 2.967; −13.90 2.967; −13.40 2.967; −12.90 2.967; −12.40 2.968; −11.90 2.968; −11.40 2.967; −10.90 2.966; −10.40 2.959; −9.90 2.926; −9.40 2.773; −8.90 2.067; −8.40 −0.523; −7.90 −2.716; −7.40 −2.629; −6.90 −3.202; −6.40 −5.339; −5.90 −5.120; −5.40 −3.212; −4.90 −4.970; −4.40 −8.939; −3.90 −9.102; −3.40 −4.624; −2.90 −1.021; −2.40 −1.936; −1.90 −4.385; −1.40 −6.951; −0.90 −6.244; −0.40 −2.294; 0.10 0.618; 0.60 −1.768; 1.10 −2.750; 1.60 −1.131; 2.10 −1.515; 2.60 −2.847; 3.10 −1.518; 3.60 −1.143; 4.10 −5.385; 4.60 −8.517; 5.10 −5.406; 5.60 −0.092; 6.10 0.900; 6.60 −1.708; 7.10 −4.729; 7.60 −5.201; 8.10 −2.336; 8.60 1.958; 9.10 4.533; 9.60 5.140; 10.10 5.273; 10.60 5.301; 11.10 5.307; 11.60 5.308; 12.10 5.308; 12.60 5.308; 13.10 5.308; 13.60 5.308; 14.10 5.308; 14.60 5.308; 15.10 5.308; 15.60 5.308
```

The vacuum level, read 1.5 Å from the cell's edge, is 2.967 eV below the slab and 5.308 above it. It changes by 0.000 eV over the next 0.7 Å inward.

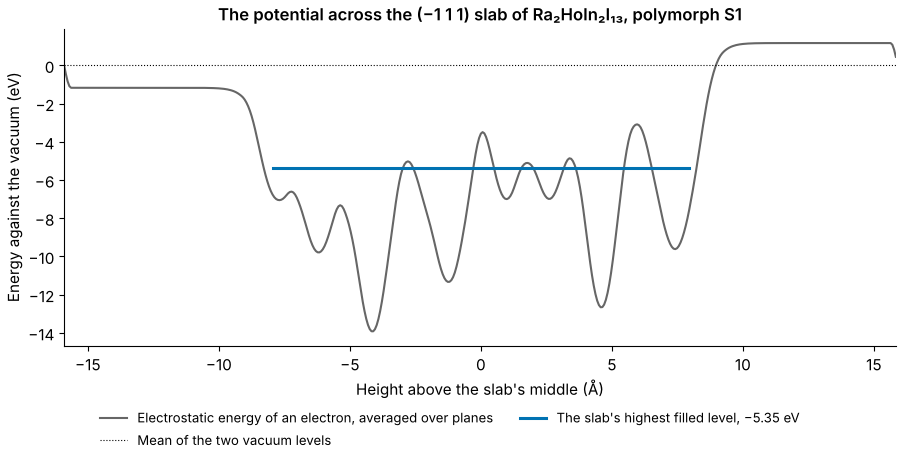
The potential across the (−1 1 1) slab in r²SCAN+rVV10, with the slab's own highest filled level. The step at the cell's edge is the dipole correction.

VASP printed the potential at each atom's core, and the levels at the k-points of the slab's highest filled one and its lowest empty one:

```
 average (electrostatic) potential at core
       1 -87.3335       2 -87.3309       3 -86.5843       4 -86.5894       5 -85.8963
       6 -85.9238       7 -84.9949       8 -85.0168       9-103.3182      10-103.3195
      11-102.9516      12-102.9392      13-102.4883      14-102.4309      15-103.1537
      16-103.1663      17-102.8005      18-102.8005      19-103.5711      20-103.5774
      21-102.2082      22-102.1873      23-102.4128      24-102.5017      25-102.4718
      26-102.4840      27-102.8277      28-102.8290      29-102.1184      30-102.1078
      31-102.5020      32-102.4860      33-102.4089      34-102.4155      35-101.6480
      36-101.7186      37-101.7611      38-101.7640      39-100.8407      40-100.7946
      41-101.6270      42-101.6284      43-100.9138      44-100.9204      45-101.3331
      46-101.3186      47-100.4221      48-100.3789      49-100.6418      50-100.6784
      51-100.7888      52-100.7635      53 -99.9967      54-100.0755      55-100.6662
      56-100.6449      57-100.9323      58-100.9327      59-100.8656      60-100.8968
      61 -44.1611      62 -44.1416      63 -42.0493      64 -42.0236      65 -69.3195
      66 -69.3962      67 -69.0131      68 -68.9800      69 -67.6925      70 -67.7235
      71 -67.3406      72 -67.3294

 k-point     1 :       0.0000    0.0000    0.0000
  band No.  band energies     occupation 
    290      -1.3920      2.00000
    291      -1.3621      2.00000
    292      -1.2113      1.97206
    293      -1.1160      0.02170
    294      -1.0744      0.00002
    295      -0.2822      0.00000
```

The potential at each atom's core, in eV, is compared with that at the same site of the crystal. The atoms marked as inner give the shift between the two zeros, and the others show how far the face's influence reaches.

| Atom | Height (Å) | In the slab | In the crystal | Shift | Inner |
| --- | --- | --- | --- | --- | --- |
| I 11 | −8.01 | −102.952 | −98.594 | −4.357 |  |
| I 12 | −8.00 | −102.939 | −98.618 | −4.321 |  |
| I 9 | −7.75 | −103.318 | −98.757 | −4.561 |  |
| I 10 | −7.72 | −103.320 | −98.759 | −4.560 |  |
| In 1 | −6.92 | −87.334 | −82.744 | −4.590 |  |
| In 2 | −6.91 | −87.331 | −82.755 | −4.576 |  |
| I 15 | −6.34 | −103.154 | −98.636 | −4.518 |  |
| I 13 | −6.33 | −102.488 | −98.311 | −4.177 |  |
| I 14 | −6.32 | −102.431 | −98.278 | −4.152 |  |
| I 16 | −6.27 | −103.166 | −98.631 | −4.536 |  |
| I 17 | −5.77 | −102.800 | −98.467 | −4.334 |  |
| I 18 | −5.77 | −102.800 | −98.454 | −4.347 |  |
| I 20 | −4.49 | −103.577 | −98.753 | −4.824 |  |
| I 19 | −4.49 | −103.571 | −98.783 | −4.788 |  |
| Ra 65 | −4.41 | −69.320 | −65.030 | −4.289 |  |
| Ra 66 | −4.40 | −69.396 | −65.117 | −4.279 |  |
| Ra 68 | −4.18 | −68.980 | −64.907 | −4.073 |  |
| Ra 67 | −4.16 | −69.013 | −65.001 | −4.012 |  |
| I 22 | −4.04 | −102.187 | −97.985 | −4.202 |  |
| Ho 62 | −4.01 | −44.142 | −39.795 | −4.346 |  |
| Ho 61 | −4.01 | −44.161 | −39.791 | −4.370 |  |
| I 21 | −4.00 | −102.208 | −98.026 | −4.183 |  |
| I 23 | −3.81 | −102.413 | −98.193 | −4.220 |  |
| I 24 | −3.75 | −102.502 | −98.259 | −4.242 |  |
| I 25 | −2.20 | −102.472 | −98.392 | −4.080 | yes |
| I 26 | −2.17 | −102.484 | −98.410 | −4.074 | yes |
| I 27 | −1.70 | −102.828 | −98.935 | −3.892 | yes |
| I 28 | −1.69 | −102.829 | −98.922 | −3.907 | yes |
| In 3 | −1.52 | −86.584 | −82.566 | −4.019 | yes |
| In 4 | −1.51 | −86.589 | −82.582 | −4.007 | yes |
| I 29 | −1.05 | −102.118 | −98.228 | −3.890 | yes |
| I 30 | −1.03 | −102.108 | −98.218 | −3.890 | yes |
| I 31 | −0.95 | −102.502 | −98.580 | −3.922 | yes |
| I 32 | −0.92 | −102.486 | −98.563 | −3.923 | yes |
| I 33 | −0.85 | −102.409 | −98.569 | −3.840 | yes |
| I 34 | −0.80 | −102.415 | −98.578 | −3.837 | yes |
| In 5 | 0.80 | −85.896 | −82.744 | −3.153 | yes |
| In 6 | 0.83 | −85.924 | −82.755 | −3.168 | yes |
| I 35 | 0.89 | −101.648 | −98.757 | −2.891 | yes |
| I 36 | 0.95 | −101.719 | −98.759 | −2.959 | yes |
| I 37 | 1.12 | −101.761 | −98.594 | −3.167 | yes |
| I 38 | 1.16 | −101.764 | −98.618 | −3.146 | yes |
| I 39 | 2.38 | −100.841 | −98.311 | −2.529 | yes |
| I 40 | 2.38 | −100.795 | −98.278 | −2.516 | yes |
| I 41 | 2.41 | −101.627 | −98.636 | −2.991 | yes |
| I 42 | 2.42 | −101.628 | −98.631 | −2.998 | yes |
| I 43 | 3.03 | −100.914 | −98.467 | −2.447 | yes |
| I 44 | 3.04 | −100.920 | −98.454 | −2.466 | yes |
| Ra 69 | 4.38 | −67.692 | −65.030 | −2.662 |  |
| Ra 70 | 4.40 | −67.724 | −65.117 | −2.606 |  |
| I 46 | 4.40 | −101.319 | −98.753 | −2.566 |  |
| I 45 | 4.41 | −101.333 | −98.783 | −2.550 |  |
| I 50 | 4.63 | −100.678 | −98.259 | −2.419 |  |
| I 49 | 4.63 | −100.642 | −98.193 | −2.449 |  |
| I 48 | 4.67 | −100.379 | −97.985 | −2.394 |  |
| I 47 | 4.71 | −100.422 | −98.026 | −2.397 |  |
| Ho 64 | 4.77 | −42.024 | −39.795 | −2.228 |  |
| Ho 63 | 4.79 | −42.049 | −39.791 | −2.258 |  |
| Ra 72 | 4.89 | −67.329 | −64.907 | −2.423 |  |
| Ra 71 | 5.02 | −67.341 | −65.001 | −2.339 |  |
| I 52 | 6.69 | −100.763 | −98.410 | −2.354 |  |
| I 51 | 6.72 | −100.789 | −98.392 | −2.397 |  |
| I 53 | 7.09 | −99.997 | −98.935 | −1.062 |  |
| I 54 | 7.10 | −100.076 | −98.922 | −1.154 |  |
| In 8 | 7.12 | −85.017 | −82.582 | −2.435 |  |
| In 7 | 7.15 | −84.995 | −82.566 | −2.429 |  |
| I 55 | 7.51 | −100.666 | −98.228 | −2.438 |  |
| I 56 | 7.64 | −100.645 | −98.218 | −2.427 |  |
| I 57 | 7.79 | −100.932 | −98.580 | −2.352 |  |
| I 58 | 7.82 | −100.933 | −98.563 | −2.370 |  |
| I 59 | 8.06 | −100.866 | −98.569 | −2.296 |  |
| I 60 | 8.17 | −100.897 | −98.578 | −2.318 |  |

The 24 inner atoms' mean shift is −3.405 eV, with a scatter of 0.148 about a slope that, if it went on, would drop 2.56 eV from the middle to a side.

No band edges are taken from this face, since its two sides differ, and its middle holds a field of about 0.3 V/Å, in a slab 16 Å thick. Its own highest filled level lies 4.18 and 6.52 eV under the vacuum below and above.

## The (001) face

The slab has 36 atoms in 1 repeat of the crystal, and as cut is 14.5 Å thick. No thicker one was run in DFT.

This is VASP's electrostatic energy of an electron, averaged over planes, on the slab's own zero. Each pair is a height above the slab's middle in Å and the energy in eV.

```
−14.72 3.608; −14.22 3.608; −13.72 3.608; −13.22 3.608; −12.72 3.608; −12.22 3.608; −11.72 3.608; −11.22 3.608; −10.72 3.607; −10.22 3.607; −9.72 3.603; −9.22 3.589; −8.72 3.524; −8.22 3.247; −7.72 1.952; −7.22 −0.130; −6.72 −0.921; −6.22 −0.826; −5.72 −2.464; −5.22 −4.563; −4.72 −5.759; −4.22 −5.666; −3.72 −4.610; −3.22 −3.203; −2.72 −3.070; −2.22 −4.604; −1.72 −5.745; −1.22 −4.316; −0.72 −3.600; −0.22 −5.351; 0.28 −4.949; 0.78 −1.931; 1.28 −1.010; 1.78 −2.662; 2.28 −5.279; 2.78 −6.171; 3.28 −4.888; 3.78 −3.506; 4.28 −2.793; 4.78 −2.973; 5.28 −5.054; 5.78 −5.395; 6.28 −3.802; 6.78 −1.477; 7.28 −0.426; 7.78 1.124; 8.28 2.724; 8.78 3.497; 9.28 3.664; 9.78 3.704; 10.28 3.714; 10.78 3.716; 11.28 3.716; 11.78 3.717; 12.28 3.717; 12.78 3.717; 13.28 3.717; 13.78 3.717; 14.28 3.717; 14.78 3.717
```

The vacuum level, read 1.5 Å from the cell's edge, is 3.608 eV below the slab and 3.717 above it. It changes by 0.000 eV over the next 0.7 Å inward.

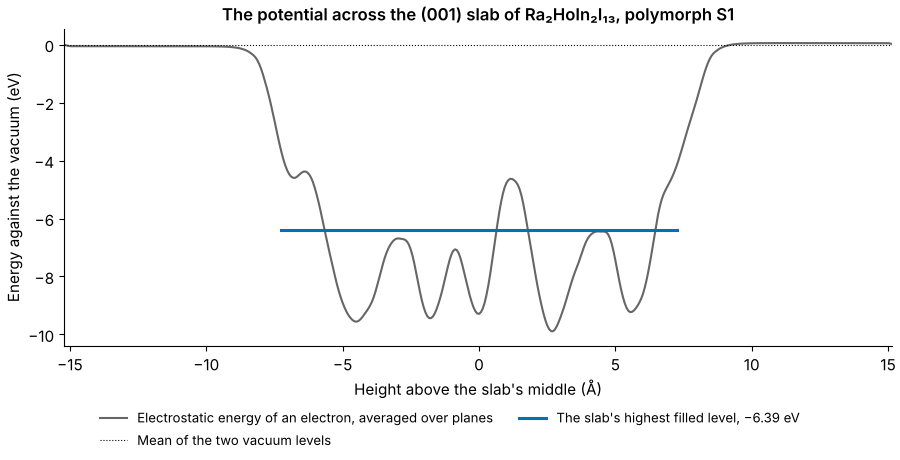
The potential across the (001) slab in r²SCAN+rVV10, with the slab's own highest filled level.

VASP printed the potential at each atom's core, and the levels at the k-points of the slab's highest filled one and its lowest empty one:

```
 average (electrostatic) potential at core
       1 -86.4060       2 -86.8186       3 -86.5421       4 -86.5624       5-102.0430
       6-102.1167       7-102.9953       8-102.0740       9-102.6562      10-102.1194
      11-102.8249      12-102.1616      13-102.7997      14-102.9496      15-102.6629
      16-102.3680      17-102.7570      18-102.5491      19-102.5531      20-102.6863
      21-102.0983      22-102.3570      23-101.8199      24-102.1646      25-102.1274
      26-102.5830      27-102.1899      28-102.4456      29-101.0528      30-101.2588
      31 -44.1432      32 -43.6497      33 -69.1683      34 -69.1586      35 -68.6886
      36 -68.5928

 k-point     1 :       0.0000    0.0000    0.0000
  band No.  band energies     occupation 
    144      -2.9182      2.00000
    145      -2.8327      2.00000
    146      -2.7255      2.00000
    147      -0.5279      0.00000
    148      -0.2298      0.00000
    149      -0.1171      0.00000
```

The potential at each atom's core, in eV, is compared with that at the same site of the crystal. The atoms marked as inner give the shift between the two zeros, and the others show how far the face's influence reaches.

| Atom | Height (Å) | In the slab | In the crystal | Shift | Inner |
| --- | --- | --- | --- | --- | --- |
| I 5 | −7.15 | −102.043 | −98.563 | −3.480 |  |
| I 6 | −6.66 | −102.117 | −98.569 | −3.547 |  |
| I 7 | −5.54 | −102.995 | −98.935 | −4.060 |  |
| In 1 | −5.53 | −86.406 | −82.566 | −3.840 |  |
| I 8 | −5.09 | −102.074 | −98.193 | −3.881 |  |
| I 9 | −4.51 | −102.656 | −98.631 | −4.026 |  |
| Ho 31 | −4.49 | −44.143 | −39.791 | −4.352 |  |
| I 10 | −4.39 | −102.119 | −98.026 | −4.094 |  |
| I 11 | −4.01 | −102.825 | −98.278 | −4.546 |  |
| In 2 | −3.33 | −86.819 | −82.744 | −4.075 |  |
| I 12 | −3.32 | −102.162 | −98.218 | −3.944 |  |
| I 13 | −2.41 | −102.800 | −98.757 | −4.043 | yes |
| Ra 33 | −1.89 | −69.168 | −65.030 | −4.138 | yes |
| I 14 | −1.70 | −102.950 | −98.392 | −4.558 | yes |
| I 15 | −1.58 | −102.663 | −98.594 | −4.069 | yes |
| Ra 34 | −1.10 | −69.159 | −65.001 | −4.157 | yes |
| I 16 | −0.19 | −102.368 | −98.454 | −3.914 | yes |
| I 17 | −0.11 | −102.757 | −98.783 | −3.974 | yes |
| I 18 | 0.06 | −102.549 | −98.580 | −3.969 | yes |
| I 19 | 0.57 | −102.553 | −98.578 | −3.975 | yes |
| In 3 | 1.37 | −86.542 | −82.582 | −3.960 | yes |
| I 20 | 1.97 | −102.686 | −98.922 | −3.765 | yes |
| I 21 | 2.47 | −102.098 | −98.259 | −3.839 | yes |
| I 22 | 2.54 | −102.357 | −98.636 | −3.721 |  |
| Ho 32 | 2.78 | −43.650 | −39.795 | −3.854 |  |
| I 23 | 2.95 | −101.820 | −97.985 | −3.835 |  |
| I 24 | 3.28 | −102.165 | −98.311 | −3.853 |  |
| I 25 | 3.94 | −102.127 | −98.228 | −3.899 |  |
| In 4 | 4.05 | −86.562 | −82.755 | −3.807 |  |
| I 26 | 4.84 | −102.583 | −98.759 | −3.824 |  |
| Ra 35 | 5.48 | −68.689 | −65.117 | −3.572 |  |
| I 27 | 5.67 | −102.190 | −98.410 | −3.780 |  |
| I 28 | 5.79 | −102.446 | −98.618 | −3.828 |  |
| Ra 36 | 5.89 | −68.593 | −64.907 | −3.686 |  |
| I 30 | 6.70 | −101.259 | −98.753 | −2.506 |  |
| I 29 | 7.52 | −101.053 | −98.467 | −2.586 |  |

The 12 inner atoms' mean shift is −4.030 eV, with a scatter of 0.138 about a slope that, if it went on, would drop 0.64 eV from the middle to a side.

No band edges are taken from this face, since its two sides differ, and its middle holds a field of about 0.09 V/Å, in a slab 15 Å thick. Its own highest filled level lies 6.33 and 6.44 eV under the vacuum below and above.

## Limits

The faces are clean and in vacuum. Water, adsorbates or another termination add dipoles, which would move these levels. Spin–orbit coupling is left out, and would move an edge that lies on a heavy element. The 4f shell of Ho is frozen in the core, so its levels are missing, though they could lie in the gap and set an edge. (101) gives no band edges, since its two sides differ, and its middle holds a field of about 0.1 V/Å, in a slab 13 Å thick. (1 0 −2) gives no band edges, since its two sides differ, and its middle holds a field of about 0.2 V/Å, in a slab 16 Å thick. (−1 1 1) gives no band edges, since its two sides differ, and its middle holds a field of about 0.3 V/Å, in a slab 16 Å thick. (001) gives no band edges, since its two sides differ, and its middle holds a field of about 0.09 V/Å, in a slab 15 Å thick.
